# The electronic properties of each polymorph of Cr2SnCl10

The nominal charges in Cr2SnCl10 are Cr +3, Sn +4 and Cl -1. A search with a learned interatomic potential found its low states, of which a few were chosen to stand for the rest. The states were relaxed in DFT (VASP 6.6.1, r²SCAN+rVV10, PAW, a cutoff of 600 eV, no spin-orbit coupling and no U), keeping their symmetry. They were picked by the potential's energies, as the lowest states of the close polymorphs and of some unlike ones, so some low states are left out. The relaxations used a coarser k-mesh than the final energies and bands. Spins started parallel, so other magnetic orders weren't tried here. A structure is given by its space group, its conventional cell in Å and degrees, and one atom of each site, with its Wyckoff position and fractional coordinates. Wave vectors and meshes refer to the primitive cell that was calculated, which isn't always the one printed. An atom's neighbours are those within 1.2 times the distance of its nearest, with each distance scaled by the two atoms' covalent radii, and any within the sum of those radii.

The states, with their space group (at a looser tolerance than in the listed structures), their energy in meV per atom above the lowest in DFT and in the learned potential, their volume in Å³/atom, and their r²SCAN+rVV10 gap in eV:
S326 (an ordered state), P-1: 0.0, +12.7, 23.64, 2.49, spin-polarised
S327 (an ordered state), C2/m: +0.2, +12.8, 23.61, 2.50, spin-polarised
S1 (an ordered state), P1: +2.5, 0.0, 27.19, 2.60, spin-polarised
S4 (an ordered state), P1: +2.8, +0.3, 27.19, 2.61, spin-polarised
S2 (an ordered state), C2/c: +3.5, +0.2, 27.71, 2.61, spin-polarised
S6 (an ordered state), P1: +3.5, +0.8, 27.21, 2.60, spin-polarised
S3 (an ordered state), C2: +3.6, +0.3, 27.71, 2.62, spin-polarised
S8 (an ordered state), P1: +3.6, +1.0, 27.11, 2.60, spin-polarised
S7 (an ordered state), P1: +3.6, +0.8, 27.50, 2.59, spin-polarised
S5 (an ordered state), P21: +3.7, +0.4, 27.83, 2.61, spin-polarised
S13 (an ordered state), P1: +4.0, +1.2, 27.53, 2.60, spin-polarised
S12 (an ordered state), P21: +4.5, +1.2, 27.73, 2.61, spin-polarised
S353 (an ordered state), P1: +18.6, +14.5, 28.98, 2.58, spin-polarised

The polymorphs in DFT, with the static energy of the lowest state calculated for each, in meV per atom above the lowest of all and then against the competing mixture:
S326: 0.0, +12.7
S327: +0.2, +13.0
S1: +2.5, +15.3
S4: +2.8, +15.6
S2: +3.5, +16.3
S6: +3.5, +16.3
S3: +3.6, +16.3
S8: +3.6, +16.4
S7: +3.6, +16.4
S5: +3.7, +16.4
S13: +4.0, +16.8
S12: +4.5, +17.2
S353: +18.6, +31.3
In static DFT Cr2SnCl10 lies 12.7 meV/atom above CrCl3 and SnCl4, which are DFT's lowest mixture of the solids that the potential put in a mixture at any temperature. With the potential's free energies shifted by DFT, the lowest polymorph with DFT and its free energy above the products in meV per atom are S1 at +13.9 at 100 K, S2 at +10.5 at 300 K, S2 at +21.9 at 450 K, S2 at +37.0 at 600 K and S2 at +65.9 at 900 K. On that basis, at 100 and 300 K Cr2SnCl10 is unstable, and would split into CrCl3 and SnCl4; at 450, 600 and 900 K it is unstable, and would split into CrCl3 and SnCl4 gas.

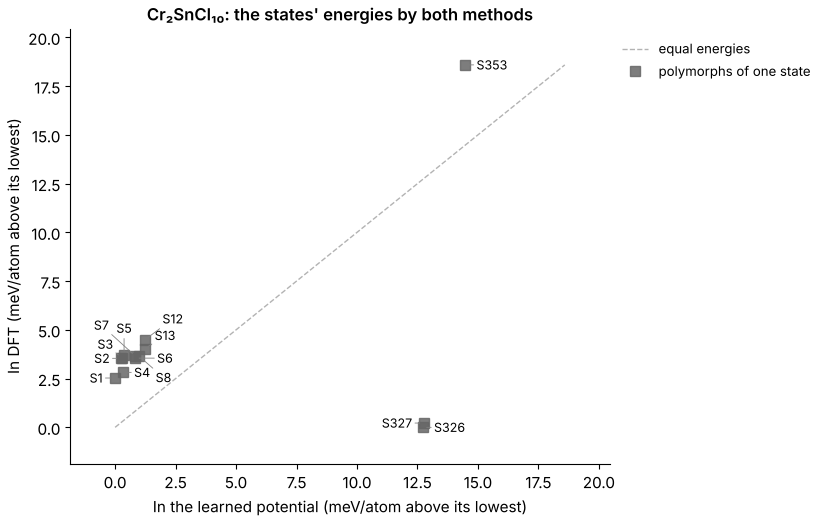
The static energies of the 13 states relaxed in r²SCAN+rVV10 against the learned potential's, by polymorph. DFT puts S326 lowest, and the potential's lowest of these, S1, 2.5 meV/atom above it. After a common shift the two differ by 5.7 meV/atom, as a root mean square.

## Each polymorph's properties

The polymorphs' properties are for static structures, with no thermal expansion and no shift of the gap by vibrations.

Polymorph S326, which is taken as one ordered structure:
volume: 23.64 Å³/atom
r²SCAN+rVV10 gap: 2.491 eV
r²SCAN+rVV10 direct gap: 2.545 eV
net moment: 0.462 μB/atom
mean inverse hole mass: 0.12 per electron mass
mean inverse electron mass: 0.17 per electron mass

Polymorph S327, which is taken as one ordered structure:
volume: 23.61 Å³/atom
r²SCAN+rVV10 gap: 2.502 eV
r²SCAN+rVV10 direct gap: 2.543 eV
net moment: 0.462 μB/atom
mean inverse hole mass: 0.13 per electron mass
mean inverse electron mass: 0.50 per electron mass

Polymorph S1, which is taken as one ordered structure:
volume: 27.19 Å³/atom
r²SCAN+rVV10 gap: 2.602 eV
r²SCAN+rVV10 direct gap: 2.651 eV
net moment: 0.462 μB/atom
mean inverse hole mass: 0.24 per electron mass
mean inverse electron mass: 0.26 per electron mass

Polymorph S4, which is taken as one ordered structure:
volume: 27.19 Å³/atom
r²SCAN+rVV10 gap: 2.611 eV
r²SCAN+rVV10 direct gap: 2.653 eV
net moment: 0.462 μB/atom
mean inverse hole mass: 0.24 per electron mass
mean inverse electron mass: 0.21 per electron mass

Polymorph S2, which is taken as one ordered structure:
volume: 27.71 Å³/atom
r²SCAN+rVV10 gap: 2.611 eV
r²SCAN+rVV10 direct gap: 2.611 eV
net moment: 0.462 μB/atom
mean inverse hole mass: 0.23 per electron mass
mean inverse electron mass: -0.01 per electron mass (negative, so the band's curvature isn't resolved)

Polymorph S6, which is taken as one ordered structure:
volume: 27.21 Å³/atom
r²SCAN+rVV10 gap: 2.603 eV
r²SCAN+rVV10 direct gap: 2.640 eV
net moment: 0.462 μB/atom
mean inverse hole mass: 0.24 per electron mass
mean inverse electron mass: 0.15 per electron mass

Polymorph S3, which is taken as one ordered structure:
volume: 27.71 Å³/atom
r²SCAN+rVV10 gap: 2.617 eV
r²SCAN+rVV10 direct gap: 2.625 eV
net moment: 0.462 μB/atom
mean inverse hole mass: 0.24 per electron mass
mean inverse electron mass: 0.18 per electron mass

Polymorph S8, which is taken as one ordered structure:
volume: 27.11 Å³/atom
r²SCAN+rVV10 gap: 2.603 eV
r²SCAN+rVV10 direct gap: 2.644 eV
net moment: 0.462 μB/atom
mean inverse hole mass: 0.24 per electron mass
mean inverse electron mass: 0.17 per electron mass

Polymorph S7, which is taken as one ordered structure:
volume: 27.50 Å³/atom
r²SCAN+rVV10 gap: 2.595 eV
r²SCAN+rVV10 direct gap: 2.642 eV
net moment: 0.462 μB/atom
mean inverse hole mass: 0.26 per electron mass
mean inverse electron mass: 0.11 per electron mass

Polymorph S5, which is taken as one ordered structure:
volume: 27.83 Å³/atom
r²SCAN+rVV10 gap: 2.611 eV
r²SCAN+rVV10 direct gap: 2.626 eV
net moment: 0.462 μB/atom
mean inverse hole mass: 0.26 per electron mass
mean inverse electron mass: -0.02 per electron mass (negative, so the band's curvature isn't resolved)

Polymorph S13, which is taken as one ordered structure:
volume: 27.53 Å³/atom
r²SCAN+rVV10 gap: 2.602 eV
r²SCAN+rVV10 direct gap: 2.644 eV
net moment: 0.462 μB/atom
mean inverse hole mass: 0.23 per electron mass
mean inverse electron mass: 0.06 per electron mass

Polymorph S12, which is taken as one ordered structure:
volume: 27.73 Å³/atom
r²SCAN+rVV10 gap: 2.610 eV
r²SCAN+rVV10 direct gap: 2.626 eV
net moment: 0.462 μB/atom
mean inverse hole mass: 0.27 per electron mass
mean inverse electron mass: 0.12 per electron mass

Polymorph S353, which is taken as one ordered structure:
volume: 28.98 Å³/atom
r²SCAN+rVV10 gap: 2.580 eV
r²SCAN+rVV10 direct gap: 2.599 eV
net moment: 0.462 μB/atom
mean inverse hole mass: 0.29 per electron mass
mean inverse electron mass: 0.22 per electron mass

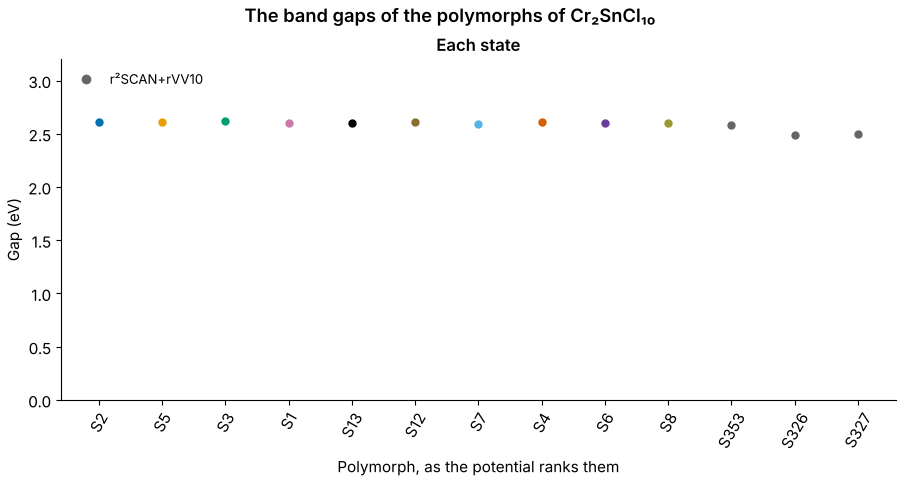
The gaps of each polymorph's states that have DFT; in r²SCAN+rVV10 S2 has 2.61 eV.

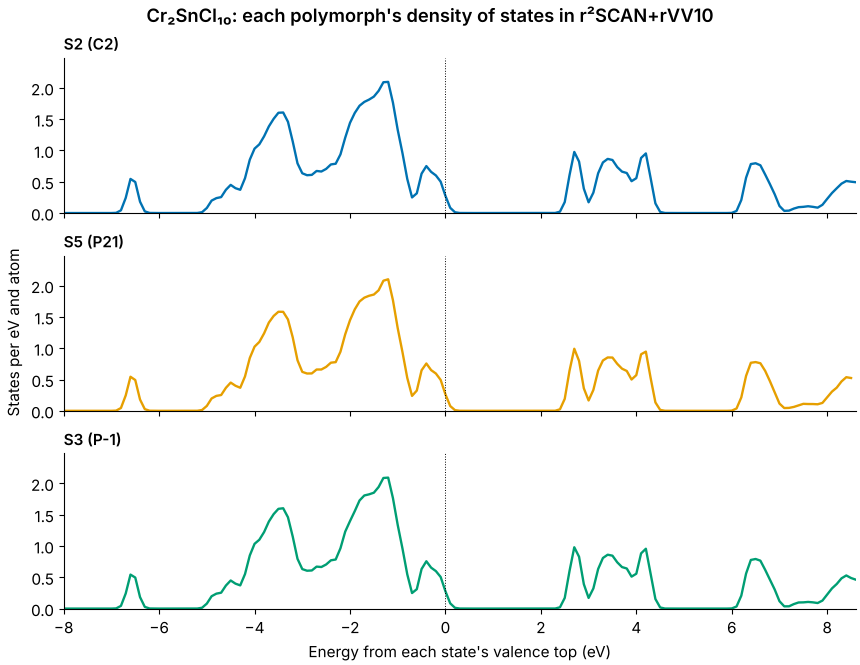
The density of states of S2, S5 and S3, the lowest 3 polymorphs in the potential at 300 K that have DFT. Each state's valence top is put at 0, and each is smeared by 0.1 eV.
